# Vibrations at the zone centre, in DFT: ZrBClO3, polymorph S1

The nominal charges in ZrBClO3 are Zr +4, B +3, Cl -1 and O -2.

## The relaxed cell

Frequencies are curvatures of the energy at its minimum, and a low one moves a lot with a small error in the structure. So the cell and the atoms were relaxed again with the settings that give the forces: r²SCAN+rVV10 in our DFT code, with projector-augmented waves up to 500 eV and a mesh of 4×3×3 k-points through Γ. All the runs here are without spin polarisation or spin–orbit coupling. Our DFT code's steps follow, between which the energy can also shift slightly as the basis follows the cell. The aim was forces under 0.004 eV/Å and stresses under 0.01 GPa.

| Step | Energy above the lowest (meV/atom) | Largest force component (eV/Å) | Pressure (GPa) |
| --- | --- | --- | --- |
| 1 | 0.047 | 0.0672 | 0.074 |
| 2 | 0.022 | 0.0244 | 0.058 |
| 3 | 0.014 | 0.0049 | -0.006 |
| 4 | 0.007 | 0.0085 | -0.023 |
| 5 | 0.003 | 0.0054 | -0.015 |
| 6 | 0.001 | 0.0040 | 0.000 |
| 7 | 0.001 | 0.0026 | 0.007 |
| 8 | 0.000 | 0.0023 | 0.008 |
| 9 | 0.001 | 0.0027 | -0.003 |
| 10 | 0.011 | 0.0027 | -0.003 |
| 11 | 0.010 | 0.0008 | 0.001 |
| 12 | 0.010 | 0.0007 | 0.001 |

The volume went from 14.893 to 14.865 Å³ per atom. The total energy at rest is -1191.2263 eV per atom, which compares only with runs of the same build and settings. The space group is Pnma and the point group mmm. The gap on this mesh is 4.28 eV. The primitive cell that it returned, averaged over that symmetry, has these vectors, as rows in Å. They fix the Cartesian axes x, y and z of every tensor below:

```
 0.0000  -6.3838   0.0000
-7.2718   0.0000   0.0000
 0.0000   0.0000  -7.6853
```

The conventional cell, to whose axes a, b and c the modes' labels refer, is:

```
7.2718  0.0000  0.0000
0.0000  6.3838  0.0000
0.0000  0.0000  7.6853
```

| Atom | Fractional coordinates in the primitive cell |
| --- | --- |
| B1 | 0.25000 0.70586 0.34505 |
| B2 | 0.75000 0.79414 0.84505 |
| B3 | 0.25000 0.20586 0.15495 |
| B4 | 0.75000 0.29414 0.65495 |
| O1 | 0.92602 0.86224 0.92689 |
| O2 | 0.07398 0.13776 0.07311 |
| O3 | 0.75000 0.69770 0.69771 |
| O4 | 0.25000 0.30230 0.30229 |
| O5 | 0.07398 0.63776 0.42689 |
| O6 | 0.42602 0.13776 0.07311 |
| O7 | 0.57398 0.36224 0.57311 |
| O8 | 0.25000 0.80230 0.19771 |
| O9 | 0.42602 0.63776 0.42689 |
| O10 | 0.57398 0.86224 0.92689 |
| O11 | 0.92602 0.36224 0.57311 |
| O12 | 0.75000 0.19770 0.80229 |
| Cl1 | 0.25000 0.55826 0.84409 |
| Cl2 | 0.75000 0.94174 0.34409 |
| Cl3 | 0.75000 0.44174 0.15591 |
| Cl4 | 0.25000 0.05826 0.65591 |
| Zr1 | 0.75000 0.09545 0.03606 |
| Zr2 | 0.25000 0.40455 0.53606 |
| Zr3 | 0.25000 0.90455 0.96394 |
| Zr4 | 0.75000 0.59545 0.46394 |

## Displaced cells and force constants

Each atom that symmetry doesn't relate to an earlier one was moved by 0.015 Å, in as many directions as its site's symmetry needs, and in both senses unless symmetry turns one into the other. That takes 22 cells, where there would be 144 without symmetry. Our DFT code returned these energies in eV (at zero smearing) and forces along x, y and z in eV/Å, with the shifts in Å:

```
at rest; energy -28589.430481
B1 0.00050 0.00000 -0.00017
B2 -0.00050 0.00000 -0.00017
B3 0.00050 0.00000 0.00017
B4 -0.00050 0.00000 0.00017
O1 0.00001 0.00074 -0.00003
O2 -0.00001 -0.00074 0.00003
O3 0.00056 0.00000 0.00060
O4 -0.00056 0.00000 -0.00060
O5 -0.00001 -0.00074 -0.00003
O6 -0.00001 0.00074 0.00003
O7 0.00001 -0.00074 0.00003
O8 -0.00056 0.00000 0.00060
O9 -0.00001 0.00074 -0.00003
O10 0.00001 -0.00074 -0.00003
O11 0.00001 0.00074 0.00003
O12 0.00056 0.00000 -0.00060
Cl1 -0.00014 0.00000 -0.00012
Cl2 0.00014 0.00000 -0.00012
Cl3 0.00014 0.00000 0.00012
Cl4 -0.00014 0.00000 0.00012
Zr1 0.00006 0.00000 0.00074
Zr2 -0.00006 0.00000 0.00074
Zr3 -0.00006 0.00000 -0.00074
Zr4 0.00006 0.00000 -0.00074

B1 moved by -0.01127 -0.00990 0.00000; energy -28589.426622
B1 0.33573 0.39063 -0.25205
B2 0.00932 -0.00141 0.01216
B3 -0.01315 -0.00016 -0.01150
B4 -0.00615 -0.00647 0.00669
O1 -0.00186 -0.00669 -0.00509
O2 0.00866 -0.00320 0.00225
O3 -0.00669 0.00706 -0.01422
O4 0.01187 -0.00431 0.00780
O5 -0.10920 -0.21258 0.08548
O6 0.00807 0.00305 0.00307
O7 -0.00163 0.00505 0.00053
O8 -0.13550 -0.04016 0.12499
O9 -0.03299 -0.10978 -0.03084
O10 -0.00169 0.00745 -0.00510
O11 0.01052 0.00693 -0.00707
O12 0.00500 0.00120 -0.00642
Cl1 -0.00509 -0.00139 -0.00757
Cl2 -0.00397 0.00316 0.00242
Cl3 0.00412 0.00294 0.00413
Cl4 0.00659 -0.00024 -0.00415
Zr1 -0.00870 0.00013 0.00151
Zr2 -0.05281 0.04584 0.03984
Zr3 -0.01860 0.00235 0.04772
Zr4 -0.00188 -0.08941 0.00543

B1 moved by 0.01127 0.00990 0.00000; energy -28589.426511
B1 -0.34436 -0.41672 0.26213
B2 -0.01029 0.00142 -0.01245
B3 0.01423 0.00022 0.01203
B4 0.00510 0.00655 -0.00632
O1 0.00186 0.00817 0.00498
O2 -0.00878 0.00174 -0.00224
O3 0.00773 -0.00709 0.01530
O4 -0.01307 0.00438 -0.00893
O5 0.11681 0.23445 -0.09994
O6 -0.00811 -0.00158 -0.00310
O7 0.00179 -0.00655 -0.00052
O8 0.13431 0.04261 -0.11885
O9 0.03430 0.11154 0.03057
O10 0.00167 -0.00896 0.00500
O11 -0.01046 -0.00560 0.00719
O12 -0.00387 -0.00122 0.00517
Cl1 0.00482 0.00141 0.00733
Cl2 0.00426 -0.00318 -0.00269
Cl3 -0.00383 -0.00299 -0.00386
Cl4 -0.00693 0.00023 0.00460
Zr1 0.00882 -0.00018 0.00010
Zr2 0.05300 -0.04652 -0.03918
Zr3 0.01862 -0.00229 -0.04906
Zr4 0.00237 0.09015 -0.00727

B1 moved by 0.00000 0.00000 -0.01500; energy -28589.425402
B1 -0.33223 0.00000 0.67211
B2 -0.01683 0.00000 -0.02307
B3 0.01615 0.00000 0.01600
B4 0.00812 0.00000 -0.01203
O1 0.00219 0.01521 0.01032
O2 -0.01515 0.00694 -0.00146
O3 0.01232 0.00000 0.02593
O4 -0.01530 0.00000 -0.02415
O5 0.03846 0.10521 -0.12463
O6 -0.01515 -0.00694 -0.00146
O7 -0.00744 0.00198 0.00737
O8 0.16775 0.00000 -0.31585
O9 0.03846 -0.10521 -0.12463
O10 0.00219 -0.01521 0.01032
O11 -0.00744 -0.00198 0.00737
O12 -0.00732 0.00000 0.01267
Cl1 0.00864 0.00000 0.01512
Cl2 0.00716 0.00000 -0.00776
Cl3 -0.00580 0.00000 -0.00866
Cl4 -0.00769 0.00000 0.01290
Zr1 0.01158 0.00000 0.00068
Zr2 0.06650 0.00000 -0.02294
Zr3 0.04934 0.00000 -0.11603
Zr4 0.00150 0.00000 -0.00810

B1 moved by 0.00000 0.00000 0.01500; energy -28589.425240
B1 0.35223 0.00000 -0.70385
B2 0.01591 0.00000 0.02284
B3 -0.01515 0.00000 -0.01573
B4 -0.00920 0.00000 0.01248
O1 -0.00213 -0.01380 -0.01046
O2 0.01516 -0.00838 0.00150
O3 -0.01131 0.00000 -0.02495
O4 0.01421 0.00000 0.02304
O5 -0.03560 -0.10056 0.12380
O6 0.01516 0.00838 0.00150
O7 0.00759 -0.00349 -0.00742
O8 -0.19388 0.00000 0.34892
O9 -0.03560 0.10056 0.12380
O10 -0.00213 0.01380 -0.01046
O11 0.00759 0.00349 -0.00742
O12 0.00850 0.00000 -0.01397
Cl1 -0.00899 0.00000 -0.01544
Cl2 -0.00692 0.00000 0.00759
Cl3 0.00610 0.00000 0.00895
Cl4 0.00747 0.00000 -0.01260
Zr1 -0.01153 0.00000 0.00078
Zr2 -0.06624 0.00000 0.02474
Zr3 -0.05009 0.00000 0.11580
Zr4 -0.00111 0.00000 0.00655

O1 moved by 0.00000 -0.01500 0.00000; energy -28589.426188
B1 -0.01011 0.00058 0.01463
B2 -0.06959 -0.24140 -0.09543
B3 0.00083 0.00908 0.00294
B4 -0.00377 -0.00012 0.00798
O1 0.11652 0.56836 0.16298
O2 -0.02883 -0.00511 -0.01605
O3 -0.03191 -0.00798 -0.05239
O4 -0.00305 -0.00191 -0.00473
O5 0.00230 0.00631 -0.00386
O6 -0.00775 -0.01984 -0.00265
O7 -0.00166 -0.00734 -0.00136
O8 0.00878 -0.01163 -0.02425
O9 0.00282 -0.00625 -0.00399
O10 0.01963 -0.20201 0.01349
O11 -0.00087 0.00626 -0.00143
O12 0.01147 -0.00017 -0.01035
Cl1 0.01284 -0.00823 0.00645
Cl2 0.00073 -0.00026 0.00228
Cl3 0.00309 0.00037 0.00186
Cl4 -0.00724 -0.00567 0.00868
Zr1 -0.00550 -0.04067 -0.00320
Zr2 0.00306 -0.00059 -0.00319
Zr3 -0.02162 -0.03112 -0.01592
Zr4 0.00982 -0.00065 0.01750

O1 moved by 0.00000 0.01500 0.00000; energy -28589.426109
B1 0.01070 -0.00059 -0.01438
B2 0.08055 0.26521 0.11073
B3 0.00021 -0.00919 -0.00254
B4 0.00259 0.00011 -0.00733
O1 -0.12448 -0.58714 -0.17531
O2 0.02822 0.00412 0.01578
O3 0.03255 0.00708 0.05265
O4 0.00187 0.00192 0.00343
O5 -0.00221 -0.00753 0.00364
O6 0.00719 0.02061 0.00246
O7 0.00168 0.00568 0.00135
O8 -0.00941 0.01152 0.02424
O9 -0.00272 0.00749 0.00376
O10 -0.01956 0.20482 -0.01341
O11 0.00090 -0.00462 0.00144
O12 -0.00995 0.00000 0.00886
Cl1 -0.01267 0.00805 -0.00648
Cl2 -0.00044 0.00020 -0.00237
Cl3 -0.00286 -0.00037 -0.00160
Cl4 0.00673 0.00564 -0.00813
Zr1 0.00349 0.04260 0.00364
Zr2 -0.00310 0.00058 0.00457
Zr3 0.02018 0.02316 0.01360
Zr4 -0.00945 0.00065 -0.01861

O1 moved by -0.01500 0.00000 0.00000; energy -28589.428982
B1 -0.00181 -0.00014 0.00193
B2 -0.09840 -0.05862 -0.03641
B3 0.00634 0.00927 0.00769
B4 0.01075 0.00049 -0.01511
O1 0.20072 0.11884 0.11581
O2 -0.02522 -0.02963 -0.02045
O3 -0.01901 -0.03074 -0.06453
O4 -0.00613 -0.00191 -0.00963
O5 -0.00014 0.00150 -0.00183
O6 0.00409 0.00837 0.00074
O7 -0.00617 0.00097 0.00328
O8 0.00490 0.00284 -0.00184
O9 -0.00049 -0.00201 -0.00220
O10 0.03356 -0.02090 0.00462
O11 -0.00634 -0.00018 0.00273
O12 -0.02134 0.00779 0.01853
Cl1 -0.00903 0.00947 -0.00509
Cl2 0.00475 0.00019 -0.00514
Cl3 -0.01048 -0.00113 -0.00399
Cl4 -0.00202 -0.00341 0.00379
Zr1 -0.04235 0.00515 -0.01157
Zr2 0.00894 0.00006 0.00865
Zr3 -0.03587 -0.01627 -0.01207
Zr4 0.01074 -0.00001 0.02206

O1 moved by 0.01500 0.00000 0.00000; energy -28589.429006
B1 0.00291 0.00014 -0.00239
B2 0.09665 0.06161 0.03762
B3 -0.00534 -0.00922 -0.00735
B4 -0.01163 -0.00047 0.01520
O1 -0.19577 -0.12172 -0.11570
O2 0.02458 0.02744 0.01998
O3 0.01976 0.03106 0.06624
O4 0.00499 0.00189 0.00837
O5 0.00008 -0.00301 0.00178
O6 -0.00387 -0.00656 -0.00057
O7 0.00614 -0.00238 -0.00315
O8 -0.00609 -0.00279 0.00325
O9 0.00044 0.00353 0.00216
O10 -0.03353 0.01829 -0.00463
O11 0.00630 0.00159 -0.00263
O12 0.02193 -0.00757 -0.01922
Cl1 0.00890 -0.00970 0.00491
Cl2 -0.00441 -0.00020 0.00484
Cl3 0.01074 0.00112 0.00420
Cl4 0.00183 0.00340 -0.00359
Zr1 0.03916 -0.00315 0.01095
Zr2 -0.00908 -0.00006 -0.00715
Zr3 0.03581 0.01675 0.01030
Zr4 -0.01053 0.00000 -0.02341

O1 moved by 0.00000 0.00000 -0.01500; energy -28589.429011
B1 -0.00618 0.00001 0.01018
B2 -0.04029 -0.09030 -0.12414
B3 0.00487 0.00581 0.00754
B4 0.00303 -0.00063 -0.00129
O1 0.11439 0.16631 0.19580
O2 -0.02033 -0.01675 -0.00638
O3 -0.04981 -0.04127 -0.06329
O4 -0.00397 -0.00099 -0.00868
O5 0.00179 0.00299 -0.00451
O6 0.00072 0.00334 -0.00057
O7 -0.00319 -0.00207 -0.00117
O8 0.00343 -0.00933 -0.00924
O9 0.00217 -0.00312 -0.00458
O10 0.00468 -0.01474 0.03173
O11 -0.00266 0.00215 -0.00044
O12 0.00346 -0.00288 0.01007
Cl1 -0.00238 0.00303 0.00188
Cl2 0.00214 0.00262 -0.01031
Cl3 -0.00419 -0.00014 -0.00510
Cl4 0.00456 0.00506 -0.00229
Zr1 -0.00701 0.00044 -0.02821
Zr2 0.00040 0.00095 0.00716
Zr3 -0.01381 -0.00985 -0.02620
Zr4 0.00816 -0.00063 0.03204

O1 moved by 0.00000 0.00000 0.01500; energy -28589.429004
B1 0.00724 -0.00001 -0.01060
B2 0.04195 0.09651 0.12429
B3 -0.00391 -0.00580 -0.00724
B4 -0.00405 0.00064 0.00167
O1 -0.11711 -0.17155 -0.19697
O2 0.02009 0.01508 0.00651
O3 0.05214 0.04226 0.06534
O4 0.00288 0.00099 0.00751
O5 -0.00181 -0.00451 0.00446
O6 -0.00060 -0.00177 0.00068
O7 0.00324 0.00064 0.00123
O8 -0.00460 0.00915 0.01053
O9 -0.00219 0.00464 0.00453
O10 -0.00457 0.01216 -0.03183
O11 0.00270 -0.00072 0.00049
O12 -0.00235 0.00288 -0.01129
Cl1 0.00205 -0.00300 -0.00221
Cl2 -0.00189 -0.00255 0.00987
Cl3 0.00453 0.00014 0.00536
Cl4 -0.00490 -0.00513 0.00253
Zr1 0.00642 -0.00021 0.02951
Zr2 -0.00053 -0.00096 -0.00563
Zr3 0.01346 0.01049 0.02489
Zr4 -0.00818 0.00063 -0.03364

O3 moved by -0.01127 -0.00990 0.00000; energy -28589.428989
B1 -0.00672 0.00704 0.00873
B2 -0.13541 -0.04005 -0.13814
B3 0.00494 0.00121 0.00611
B4 0.01198 -0.00430 -0.01091
O1 -0.03512 -0.02869 -0.06663
O2 -0.00545 -0.00386 -0.00320
O3 0.20658 0.06518 0.27596
O4 -0.00417 -0.00071 -0.00682
O5 0.00598 -0.00147 0.00303
O6 -0.00292 0.00132 -0.00188
O7 -0.02109 -0.00876 -0.00392
O8 0.00436 -0.00185 -0.00881
O9 0.00226 -0.01370 -0.00910
O10 0.00603 0.01844 -0.01056
O11 -0.01118 0.00868 -0.00023
O12 -0.00798 0.00089 0.00895
Cl1 0.00304 -0.00291 0.00242
Cl2 0.00126 0.00075 0.00135
Cl3 -0.00792 -0.00016 -0.00858
Cl4 -0.00381 -0.00033 0.00287
Zr1 0.02226 -0.00697 0.00446
Zr2 0.00349 0.00610 0.00117
Zr3 -0.00053 0.01373 0.00247
Zr4 -0.02989 -0.00956 -0.04875

O3 moved by 0.01127 0.00990 0.00000; energy -28589.428995
B1 0.00770 -0.00711 -0.00902
B2 0.13440 0.04272 0.13304
B3 -0.00394 -0.00120 -0.00578
B4 -0.01296 0.00439 0.01126
O1 0.03478 0.02969 0.06509
O2 0.00542 0.00237 0.00326
O3 -0.20553 -0.06704 -0.26972
O4 0.00305 0.00071 0.00564
O5 -0.00599 0.00013 -0.00312
O6 0.00293 0.00014 0.00196
O7 0.02156 0.00745 0.00425
O8 -0.00545 0.00184 0.00996
O9 -0.00228 0.01525 0.00913
O10 -0.00561 -0.02005 0.01095
O11 0.01120 -0.00731 0.00034
O12 0.00910 -0.00089 -0.01019
Cl1 -0.00333 0.00298 -0.00269
Cl2 -0.00094 -0.00073 -0.00162
Cl3 0.00824 0.00018 0.00881
Cl4 0.00352 0.00033 -0.00264
Zr1 -0.02218 0.00686 -0.00294
Zr2 -0.00353 -0.00619 0.00027
Zr3 0.00041 -0.01350 -0.00393
Zr4 0.02940 0.00899 0.04768

O3 moved by 0.00000 0.00000 -0.01500; energy -28589.425341
B1 -0.01909 0.00000 0.02522
B2 -0.17561 0.00000 -0.34900
B3 0.00824 0.00000 0.01350
B4 0.01068 0.00000 -0.02339
O1 -0.06590 -0.05221 -0.06452
O2 -0.00901 -0.00485 -0.00806
O3 0.37383 0.00000 0.68792
O4 -0.00884 0.00000 -0.01238
O5 0.00250 0.02335 -0.00996
O6 -0.00901 0.00485 -0.00806
O7 -0.01888 -0.01032 0.01053
O8 0.01193 0.00000 -0.02598
O9 0.00250 -0.02335 -0.00996
O10 -0.06590 0.05221 -0.06452
O11 -0.01888 0.01032 0.01053
O12 -0.01217 0.00000 0.01492
Cl1 0.00613 0.00000 0.00592
Cl2 0.01553 0.00000 -0.02071
Cl3 -0.02009 0.00000 -0.03082
Cl4 -0.00655 0.00000 0.00685
Zr1 0.04076 0.00000 0.02521
Zr2 0.01295 0.00000 -0.01122
Zr3 0.00298 0.00000 0.01156
Zr4 -0.05812 0.00000 -0.17358

O3 moved by 0.00000 0.00000 0.01500; energy -28589.425448
B1 0.02019 0.00000 -0.02566
B2 0.14965 0.00000 0.31582
B3 -0.00719 0.00000 -0.01314
B4 -0.01156 0.00000 0.02380
O1 0.06487 0.05281 0.06411
O2 0.00899 0.00332 0.00812
O3 -0.35327 0.00000 -0.66895
O4 0.00773 0.00000 0.01112
O5 -0.00260 -0.02515 0.00982
O6 0.00899 -0.00332 0.00812
O7 0.01887 0.00890 -0.01084
O8 -0.01305 0.00000 0.02721
O9 -0.00260 0.02515 0.00982
O10 0.06487 -0.05281 0.06411
O11 0.01887 -0.00890 -0.01084
O12 0.01329 0.00000 -0.01596
Cl1 -0.00641 0.00000 -0.00613
Cl2 -0.01541 0.00000 0.02057
Cl3 0.02062 0.00000 0.03155
Cl4 0.00630 0.00000 -0.00658
Zr1 -0.04071 0.00000 -0.02396
Zr2 -0.01312 0.00000 0.01296
Zr3 -0.00328 0.00000 -0.01328
Zr4 0.06597 0.00000 0.18818

Cl1 moved by -0.01127 -0.00990 0.00000; energy -28589.430098
B1 -0.00450 -0.00140 0.00651
B2 -0.00467 0.00318 -0.00550
B3 0.00731 -0.00021 0.00590
B4 0.00350 0.00292 -0.00431
O1 -0.00034 0.00493 0.00032
O2 -0.00875 0.00178 -0.00338
O3 0.00374 -0.00296 0.00534
O4 -0.00865 -0.00017 -0.01595
O5 0.00357 -0.00045 -0.00329
O6 -0.00727 -0.00128 -0.00316
O7 0.00076 0.00084 -0.00020
O8 0.00058 0.00075 -0.01112
O9 0.00332 0.00014 0.00013
O10 -0.01326 -0.01592 -0.00376
O11 -0.00366 -0.00816 -0.00678
O12 -0.00312 -0.00033 0.00425
Cl1 0.05136 0.01932 0.02838
Cl2 0.00066 -0.00003 -0.00105
Cl3 -0.00080 -0.00074 -0.00050
Cl4 -0.00877 0.00012 0.00317
Zr1 0.00709 0.00109 0.00053
Zr2 -0.00144 -0.00173 0.00646
Zr3 -0.01039 -0.00406 -0.00184
Zr4 -0.00628 0.00234 -0.00012

Cl1 moved by 0.01127 0.00990 0.00000; energy -28589.430102
B1 0.00542 0.00140 -0.00674
B2 0.00356 -0.00317 0.00509
B3 -0.00621 0.00026 -0.00549
B4 -0.00446 -0.00301 0.00463
O1 0.00049 -0.00349 -0.00033
O2 0.00868 -0.00317 0.00336
O3 -0.00262 0.00293 -0.00409
O4 0.00751 0.00017 0.01463
O5 -0.00357 -0.00103 0.00315
O6 0.00720 0.00271 0.00320
O7 -0.00083 -0.00220 0.00019
O8 -0.00162 -0.00073 0.01213
O9 -0.00331 0.00132 -0.00025
O10 0.01287 0.01400 0.00354
O11 0.00373 0.00981 0.00705
O12 0.00420 0.00034 -0.00541
Cl1 -0.04998 -0.01913 -0.02814
Cl2 -0.00036 0.00003 0.00079
Cl3 0.00107 0.00076 0.00072
Cl4 0.00848 -0.00013 -0.00286
Zr1 -0.00694 -0.00110 0.00095
Zr2 0.00140 0.00166 -0.00464
Zr3 0.00888 0.00416 -0.00016
Zr4 0.00639 -0.00238 -0.00133

Cl1 moved by 0.00000 0.00000 -0.01500; energy -28589.429898
B1 -0.00941 0.00000 0.01512
B2 -0.00392 0.00000 -0.00784
B3 0.00626 0.00000 0.01283
B4 0.00479 0.00000 -0.00857
O1 -0.00494 0.00717 0.00207
O2 -0.00406 0.00101 -0.00517
O3 0.00394 0.00000 0.00656
O4 -0.01203 0.00000 -0.03153
O5 0.00494 -0.00300 -0.01004
O6 -0.00406 -0.00101 -0.00517
O7 -0.00366 0.00759 -0.00238
O8 -0.00265 0.00000 -0.02015
O9 0.00494 0.00300 -0.01004
O10 -0.00494 -0.00717 0.00207
O11 -0.00366 -0.00759 -0.00238
O12 -0.00310 0.00000 0.00608
Cl1 0.03667 0.00000 0.07736
Cl2 0.00137 0.00000 -0.00182
Cl3 -0.00065 0.00000 -0.00337
Cl4 -0.00410 0.00000 0.00328
Zr1 0.00380 0.00000 0.00109
Zr2 -0.01136 0.00000 -0.01668
Zr3 0.01080 0.00000 -0.00326
Zr4 -0.00498 0.00000 0.00195

Cl1 moved by 0.00000 0.00000 0.01500; energy -28589.429878
B1 0.01042 0.00000 -0.01544
B2 0.00288 0.00000 0.00750
B3 -0.00539 0.00000 -0.01266
B4 -0.00585 0.00000 0.00904
O1 0.00506 -0.00576 -0.00203
O2 0.00413 -0.00245 0.00529
O3 -0.00285 0.00000 -0.00549
O4 0.01111 0.00000 0.03085
O5 -0.00504 0.00164 0.01014
O6 0.00413 0.00245 0.00529
O7 0.00373 -0.00922 0.00244
O8 0.00129 0.00000 0.02114
O9 -0.00504 -0.00164 0.01014
O10 0.00506 0.00576 -0.00203
O11 0.00373 0.00922 0.00244
O12 0.00424 0.00000 -0.00734
Cl1 -0.03856 0.00000 -0.08085
Cl2 -0.00109 0.00000 0.00158
Cl3 0.00097 0.00000 0.00363
Cl4 0.00392 0.00000 -0.00310
Zr1 -0.00377 0.00000 0.00033
Zr2 0.01303 0.00000 0.02090
Zr3 -0.01131 0.00000 0.00152
Zr4 0.00518 0.00000 -0.00329

Zr1 moved by -0.01127 -0.00990 0.00000; energy -28589.428285
B1 -0.00822 0.00017 0.00844
B2 -0.05320 0.04533 -0.04974
B3 -0.00158 -0.09014 -0.00092
B4 -0.01879 0.00235 0.03711
O1 -0.02737 -0.03027 -0.00457
O2 -0.03818 -0.03682 -0.01741
O3 0.02274 -0.00680 0.03119
O4 -0.00095 0.01367 0.00195
O5 0.00679 0.00115 -0.00099
O6 -0.01639 -0.00008 -0.00377
O7 0.00790 -0.00829 -0.00639
O8 0.00293 0.00609 -0.00917
O9 0.00671 -0.00194 0.00028
O10 -0.03106 -0.02303 -0.00414
O11 0.00789 0.00743 -0.00556
O12 -0.02894 -0.00903 0.04641
Cl1 0.00688 0.00109 0.00271
Cl2 -0.00136 -0.00174 0.00907
Cl3 -0.01037 -0.00410 0.00813
Cl4 -0.00647 0.00235 0.00392
Zr1 0.20120 0.21366 -0.01733
Zr2 -0.00183 -0.00127 -0.00491
Zr3 0.01864 -0.07915 0.00822
Zr4 -0.03698 -0.00062 -0.03252

Zr1 moved by 0.01127 0.00990 0.00000; energy -28589.428270
B1 0.00930 -0.00015 -0.00892
B2 0.05261 -0.04703 0.05002
B3 0.00267 0.08942 0.00105
B4 0.01842 -0.00228 -0.03760
O1 0.02841 0.03144 0.00511
O2 0.03747 0.03034 0.01653
O3 -0.02170 0.00704 -0.03006
O4 -0.00002 -0.01356 -0.00276
O5 -0.00683 -0.00271 0.00098
O6 0.01565 0.00424 0.00328
O7 -0.00810 0.00704 0.00672
O8 -0.00410 -0.00619 0.01043
O9 -0.00675 0.00347 -0.00028
O10 0.03571 0.02520 0.00645
O11 -0.00808 -0.00620 0.00589
O12 0.03036 0.00953 -0.04670
Cl1 -0.00715 -0.00111 -0.00298
Cl2 0.00149 0.00166 -0.00923
Cl3 0.00890 0.00411 -0.00847
Cl4 0.00620 -0.00237 -0.00372
Zr1 -0.20508 -0.21418 0.01635
Zr2 0.00169 0.00125 0.00617
Zr3 -0.01821 0.08048 -0.00916
Zr4 0.03714 0.00059 0.03092

Zr1 moved by 0.00000 0.00000 -0.01500; energy -28589.427600
B1 0.00142 0.00000 -0.00013
B2 -0.05285 0.00000 -0.02426
B3 -0.00784 0.00000 -0.00676
B4 0.06346 0.00000 -0.11517
O1 -0.01087 -0.00285 -0.02866
O2 -0.01120 -0.01523 -0.02537
O3 0.00556 0.00000 0.02534
O4 0.00361 0.00000 0.01160
O5 -0.00794 0.00318 0.00636
O6 -0.01120 0.01523 -0.02537
O7 -0.02264 0.01726 0.03281
O8 -0.00107 0.00000 -0.01164
O9 -0.00794 -0.00318 0.00636
O10 -0.01087 0.00285 -0.02866
O11 -0.02264 -0.01726 0.03281
O12 0.06076 0.00000 -0.17279
Cl1 -0.00038 0.00000 0.00030
Cl2 -0.00647 0.00000 -0.02045
Cl3 -0.00099 0.00000 -0.00221
Cl4 -0.00098 0.00000 0.00282
Zr1 -0.01983 0.00000 0.38059
Zr2 0.00730 0.00000 -0.02325
Zr3 0.01129 0.00000 0.03499
Zr4 0.04231 0.00000 -0.04926

Zr1 moved by 0.00000 0.00000 0.01500; energy -28589.427539
B1 -0.00046 0.00000 -0.00002
B2 0.05230 0.00000 0.02342
B3 0.00905 0.00000 0.00789
B4 -0.06534 0.00000 0.11667
O1 0.01162 0.00400 0.02907
O2 0.01116 0.01426 0.02572
O3 -0.00428 0.00000 -0.02383
O4 -0.00490 0.00000 -0.01324
O5 0.00787 -0.00457 -0.00643
O6 0.01116 -0.01426 0.02572
O7 0.02283 -0.01885 -0.03288
O8 0.00012 0.00000 0.01254
O9 0.00787 0.00457 -0.00643
O10 0.01162 -0.00400 0.02907
O11 0.02283 0.01885 -0.03288
O12 -0.06777 0.00000 0.18898
Cl1 0.00018 0.00000 -0.00046
Cl2 0.00826 0.00000 0.01713
Cl3 0.00124 0.00000 0.00258
Cl4 0.00064 0.00000 -0.00243
Zr1 0.02539 0.00000 -0.39588
Zr2 -0.00744 0.00000 0.02482
Zr3 -0.01183 0.00000 -0.03678
Zr4 -0.04209 0.00000 0.04766
```

The force constants are Φ(iα, jβ) = −ΔF(jβ)/Δu(iα), with the forces at rest taken off. In the first cell the force on B1 changes by -0.50963 eV/Å along its shift, so its spring that way is 0.50963/0.015 = 33.976 eV/Å² from this one sense. The two senses are averaged, and symmetry supplies the other atoms.

An exact Φ is symmetric, and each row sums to zero over the atoms, since moving the whole crystal costs nothing. The raw one is asymmetric by 0.0026 eV/Å² in root mean square and 0.033 at most, and its sums miss zero by up to 0.00095. Both faults were taken out. That repair, weighted by the masses and applied to a mode's eigenvector, measures the mode's noise, which is taken as no less than the root-mean-square asymmetry divided by the mode's mean mass, weighted by the squared displacements. For the lowest mode its size is 0.000252 eV/Å²/amu, which is worth 521.47 × √0.000252 = 8.3 cm⁻¹. A mode whose frequency is under its own noise can't be told from zero.

Each site's own block of Φ gives the springs that hold it when all other atoms stand still, and the frequencies at which it would rattle alone:

| Site | Atoms | Principal springs (eV/Å²) | Lone frequencies (cm⁻¹) |
| --- | --- | --- | --- |
| B1 | 4 | 13.89 40.79 62.14 | 591 1013 1250 |
| O1 | 8 | 5.18 13.61 46.04 | 297 481 885 |
| O3 | 4 | 4.04 6.68 59.47 | 262 337 1005 |
| Cl1 | 4 | 1.94 2.35 7.42 | 122 134 239 |
| Zr1 | 4 | 17.74 21.62 26.16 | 230 254 279 |

## The modes

Dividing Φ by the square roots of the two masses gives the dynamical matrix, whose eigenvalues are the squared frequencies. Three are the crystal's rigid translations, which leaves 69 optical modes. The matrix was first split by the point group's representations, so that each mode has a label however close two frequencies lie. By symmetry the optical modes are 11Ag + 7B1g + 11B2g + 7B3g, allowed in Raman spectra alone; 10B1u + 6B2u + 10B3u, allowed in infrared spectra alone; 7Au, allowed in neither.

For the highest mode the eigenvalue is 8.3806 eV/Å²/amu, and 521.47 × √8.3806 = 1509.6 cm⁻¹. These are transverse frequencies, without the field of a long polar wave. The number of atoms that take part is the inverse of the sum of the squares of their shares of the kinetic energy.

| Mode | cm⁻¹ | THz | Symmetry | Allowed in | Atoms taking part | Kinetic energy and motion |
| --- | --- | --- | --- | --- | --- | --- |
| 1 | 93.7 | 2.81 | Au | silent | 7.6 | Zr 70%, O 24% |
| 2 | 99.9 | 3.00 | B2u | infrared | 11.4 | Cl 54%, O 40% |
| 3 | 100.7 | 3.02 | Ag | Raman | 16.0 | O 52%, Zr 33%; shifts BO₃ groups |
| 4 | 101.6 | 3.05 | B2g | Raman | 9.4 | Cl 61%, Zr 21% |
| 5 | 104.7 | 3.14 | Au | silent | 4.6 | Cl 94% |
| 6 | 110.6 | 3.32 | B3g | Raman | 4.9 | Cl 90% |
| 7 | 111.8 | 3.35 | B1g | Raman | 4.5 | Cl 94% |
| 8 | 117.2 | 3.51 | B1u | infrared | 9.8 | Cl 55%, Zr 32% |
| 9 | 123.0 | 3.69 | Ag | Raman | 4.4 | Cl 95% |
| 10 | 123.6 | 3.71 | B3u | infrared | 5.3 | Cl 86% |
| 11 | 141.5 | 4.24 | B2g | Raman | 8.8 | O 87%; turns BO₃ groups |
| 12 | 157.5 | 4.72 | B3u | infrared | 10.7 | O 53%, Zr 34% |
| 13 | 159.9 | 4.79 | Ag | Raman | 8.0 | Zr 69%, O 21% |
| 14 | 163.0 | 4.89 | B2u | infrared | 19.6 | O 57%, Cl 25%, Zr 18% |
| 15 | 166.1 | 4.98 | B3g | Raman | 17.1 | O 73%, Zr 16%; turns BO₃ groups |
| 16 | 169.7 | 5.09 | B2g | Raman | 9.4 | Zr 57%, Cl 30% |
| 17 | 172.2 | 5.16 | B1u | infrared | 19.1 | O 49%, Zr 27%, Cl 23% |
| 18 | 176.6 | 5.29 | B1u | infrared | 10.7 | O 54%, Cl 27% |
| 19 | 183.3 | 5.50 | B1g | Raman | 11.9 | O 97%; turns BO₃ groups |
| 20 | 213.1 | 6.39 | B2g | Raman | 13.5 | Zr 48%, O 23%, Cl 18% |
| 21 | 214.2 | 6.42 | Au | silent | 9.4 | O 94%; turns BO₃ groups |
| 22 | 215.6 | 6.46 | Ag | Raman | 7.4 | Cl 72%, O 22% |
| 23 | 216.0 | 6.47 | B3g | Raman | 13.8 | O 58%, Zr 35% |
| 24 | 221.7 | 6.65 | B3u | infrared | 8.0 | Cl 68%, Zr 16%, O 15% |
| 25 | 229.2 | 6.87 | B1g | Raman | 7.9 | Zr 70%, O 18% |
| 26 | 244.9 | 7.34 | B1u | infrared | 7.7 | Cl 70%, O 17% |
| 27 | 254.5 | 7.63 | Au | silent | 11.9 | O 89%; turns BO₃ groups |
| 28 | 259.1 | 7.77 | Ag | Raman | 6.9 | Zr 75%, O 19% |
| 29 | 260.3 | 7.80 | B2g | Raman | 6.3 | Cl 78% |
| 30 | 267.6 | 8.02 | B3u | infrared | 16.8 | O 62%, Cl 21% |
| 31 | 268.1 | 8.04 | B2g | Raman | 14.5 | Zr 45%, O 41% |
| 32 | 270.0 | 8.10 | Ag | Raman | 16.4 | O 74%, Cl 23%; turns BO₃ groups |
| 33 | 291.4 | 8.74 | B1g | Raman | 9.7 | O 87% |
| 34 | 291.8 | 8.75 | B2u | infrared | 15.4 | O 85%; turns BO₃ groups |
| 35 | 304.2 | 9.12 | B3g | Raman | 12.1 | O 67%, Zr 33% |
| 36 | 306.5 | 9.19 | B3u | infrared | 8.6 | Zr 59%, O 40% |
| 37 | 320.5 | 9.61 | B1u | infrared | 11.5 | Zr 51%, O 41% |
| 38 | 354.4 | 10.62 | B2u | infrared | 12.0 | O 79%; stretches Zr–O |
| 39 | 357.9 | 10.73 | B1g | Raman | 11.5 | O 81%; stretches Zr–O |
| 40 | 363.4 | 10.89 | B3g | Raman | 11.4 | O 82%; stretches Zr–O |
| 41 | 365.0 | 10.94 | Au | silent | 15.2 | O 73%, Zr 17%; shifts BO₃ groups, stretching Zr–O |
| 42 | 407.0 | 12.20 | B3u | infrared | 16.5 | O 74%, Zr 19%; shifts BO₃ groups, stretching Zr–O |
| 43 | 428.2 | 12.84 | Ag | Raman | 13.6 | O 86%; shifts BO₃ groups |
| 44 | 465.4 | 13.95 | B2g | Raman | 12.2 | O 85%; shifts BO₃ groups |
| 45 | 466.6 | 13.99 | B1u | infrared | 17.2 | O 71%, Zr 17%; shifts BO₃ groups |
| 46 | 557.6 | 16.72 | Au | silent | 14.9 | O 86%; bends BO₃ groups |
| 47 | 566.2 | 16.97 | B2u | infrared | 15.4 | O 85%; bends BO₃ groups |
| 48 | 608.3 | 18.24 | B1g | Raman | 15.3 | O 81%; bends BO₃ groups |
| 49 | 609.7 | 18.28 | B3g | Raman | 15.5 | O 80%, B 16%; bends BO₃ groups |
| 50 | 650.7 | 19.51 | Ag | Raman | 6.7 | B 76%, O 23%; bends BO₃ groups |
| 51 | 654.3 | 19.62 | B3u | infrared | 6.6 | B 77%, O 22%; bends BO₃ groups |
| 52 | 655.3 | 19.64 | B1u | infrared | 7.8 | B 70%, O 30%; bends BO₃ groups |
| 53 | 667.2 | 20.00 | B2g | Raman | 8.1 | B 68%, O 31%; bends BO₃ groups |
| 54 | 735.5 | 22.05 | B2g | Raman | 16.5 | O 72%, B 25%; bends BO₃ groups |
| 55 | 736.2 | 22.07 | Ag | Raman | 16.4 | O 79%, B 19%; bends BO₃ groups |
| 56 | 741.3 | 22.22 | B1u | infrared | 16.7 | O 79%, B 18%; bends BO₃ groups |
| 57 | 779.1 | 23.36 | B3u | infrared | 16.6 | O 78%, B 19%; bends BO₃ groups |
| 58 | 1066.3 | 31.97 | B3u | infrared | 12.4 | O 98%; stretches B–O symmetrically |
| 59 | 1075.2 | 32.23 | B1u | infrared | 12.9 | O 96%; stretches B–O symmetrically |
| 60 | 1075.7 | 32.25 | B2g | Raman | 12.4 | O 98%; stretches B–O symmetrically |
| 61 | 1086.9 | 32.58 | Ag | Raman | 12.3 | O 99%; stretches B–O symmetrically |
| 62 | 1153.5 | 34.58 | B2u | infrared | 7.2 | B 72%, O 28%; stretches B–O out of phase |
| 63 | 1157.6 | 34.70 | Au | silent | 7.2 | B 72%, O 28%; stretches B–O out of phase |
| 64 | 1199.1 | 35.95 | B3g | Raman | 7.9 | B 67%, O 32%; stretches B–O out of phase |
| 65 | 1204.2 | 36.10 | B1g | Raman | 7.9 | B 68%, O 32%; stretches B–O out of phase |
| 66 | 1367.6 | 41.00 | Ag | Raman | 6.8 | B 73%, O 26%; stretches B–O out of phase |
| 67 | 1386.8 | 41.58 | B1u | infrared | 6.7 | B 73%, O 26%; stretches B–O out of phase |
| 68 | 1410.7 | 42.29 | B3u | infrared | 7.2 | B 71%, O 29%; stretches B–O out of phase |
| 69 | 1509.6 | 45.26 | B2g | Raman | 7.4 | B 69%, O 30%; stretches B–O out of phase |

The eigenvectors of the lowest and highest modes follow, weighted by mass and of unit length, with one partner of any degenerate set:

| Atom | 94 cm⁻¹ (Au) | 100 cm⁻¹ (B2u) | 101 cm⁻¹ (Ag) | 1411 cm⁻¹ (B3u) | 1510 cm⁻¹ (B2g) |
| --- | --- | --- | --- | --- | --- |
| B1 | 0.000 -0.113 0.000 | 0.000 0.065 0.000 | 0.112 0.000 0.147 | -0.237 0.000 0.348 | -0.241 0.000 0.340 |
| B2 | 0.000 0.113 0.000 | 0.000 0.065 0.000 | -0.112 0.000 0.147 | -0.237 0.000 -0.348 | -0.241 0.000 -0.340 |
| B3 | 0.000 0.113 0.000 | 0.000 0.065 0.000 | 0.112 0.000 -0.147 | -0.237 0.000 -0.348 | 0.241 0.000 0.340 |
| B4 | 0.000 -0.113 0.000 | 0.000 0.065 0.000 | -0.112 0.000 -0.147 | -0.237 0.000 0.348 | 0.241 0.000 -0.340 |
| O1 | 0.048 0.148 -0.064 | -0.035 0.012 0.158 | -0.081 0.001 0.134 | 0.013 0.085 0.040 | 0.042 0.062 0.046 |
| O2 | 0.048 0.148 -0.064 | -0.035 0.012 0.158 | 0.081 -0.001 -0.134 | 0.013 0.085 0.040 | -0.042 -0.062 -0.046 |
| O3 | 0.000 0.063 0.000 | 0.000 0.219 0.000 | -0.195 0.000 0.206 | 0.123 0.000 0.199 | 0.132 0.000 0.207 |
| O4 | 0.000 0.063 0.000 | 0.000 0.219 0.000 | 0.195 0.000 -0.206 | 0.123 0.000 0.199 | -0.132 0.000 -0.207 |
| O5 | -0.048 -0.148 -0.064 | -0.035 0.012 -0.158 | 0.081 -0.001 0.134 | 0.013 0.085 -0.040 | 0.042 0.062 -0.046 |
| O6 | -0.048 0.148 0.064 | 0.035 0.012 -0.158 | 0.081 0.001 -0.134 | 0.013 -0.085 0.040 | -0.042 0.062 -0.046 |
| O7 | 0.048 -0.148 0.064 | 0.035 0.012 0.158 | -0.081 -0.001 -0.134 | 0.013 -0.085 -0.040 | -0.042 0.062 0.046 |
| O8 | 0.000 -0.063 0.000 | 0.000 0.219 0.000 | 0.195 0.000 0.206 | 0.123 0.000 -0.199 | 0.132 0.000 -0.207 |
| O9 | 0.048 -0.148 0.064 | 0.035 0.012 0.158 | 0.081 0.001 0.134 | 0.013 -0.085 -0.040 | 0.042 -0.062 -0.046 |
| O10 | -0.048 0.148 0.064 | 0.035 0.012 -0.158 | -0.081 -0.001 0.134 | 0.013 -0.085 0.040 | 0.042 -0.062 0.046 |
| O11 | -0.048 -0.148 -0.064 | -0.035 0.012 -0.158 | -0.081 0.001 -0.134 | 0.013 0.085 -0.040 | -0.042 -0.062 0.046 |
| O12 | 0.000 -0.063 0.000 | 0.000 0.219 0.000 | -0.195 0.000 -0.206 | 0.123 0.000 -0.199 | -0.132 0.000 0.207 |
| Cl1 | 0.000 -0.022 0.000 | 0.000 -0.367 0.000 | -0.026 0.000 -0.055 | 0.000 0.000 -0.001 | 0.012 0.000 0.015 |
| Cl2 | 0.000 0.022 0.000 | 0.000 -0.367 0.000 | 0.026 0.000 -0.055 | 0.000 0.000 0.001 | 0.012 0.000 -0.015 |
| Cl3 | 0.000 -0.022 0.000 | 0.000 -0.367 0.000 | 0.026 0.000 0.055 | 0.000 0.000 -0.001 | -0.012 0.000 -0.015 |
| Cl4 | 0.000 0.022 0.000 | 0.000 -0.367 0.000 | -0.026 0.000 0.055 | 0.000 0.000 0.001 | -0.012 0.000 0.015 |
| Zr1 | 0.000 0.420 0.000 | 0.000 0.105 0.000 | 0.135 0.000 -0.254 | 0.020 0.000 0.001 | 0.013 0.000 0.011 |
| Zr2 | 0.000 -0.420 0.000 | 0.000 0.105 0.000 | -0.135 0.000 -0.254 | 0.020 0.000 -0.001 | 0.013 0.000 -0.011 |
| Zr3 | 0.000 0.420 0.000 | 0.000 0.105 0.000 | -0.135 0.000 0.254 | 0.020 0.000 0.001 | -0.013 0.000 -0.011 |
| Zr4 | 0.000 -0.420 0.000 | 0.000 0.105 0.000 | 0.135 0.000 0.254 | 0.020 0.000 -0.001 | -0.013 0.000 0.011 |

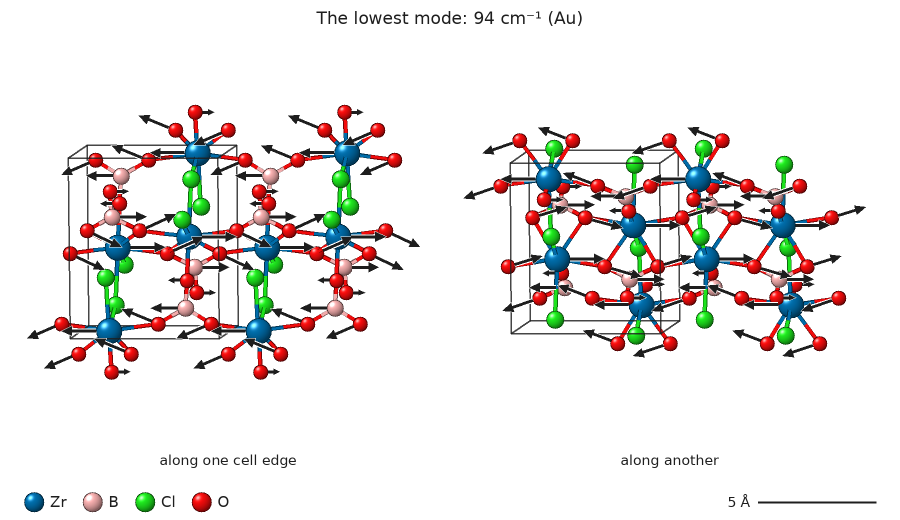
The lowest mode of polymorph S1 of ZrBClO3, at 94 cm⁻¹ (Au). Its kinetic energy and motion: Zr 70%, O 24%. The arrows give the atoms' displacements, much enlarged and seen along two edges of the cell. Those under 15% of the largest are left out.

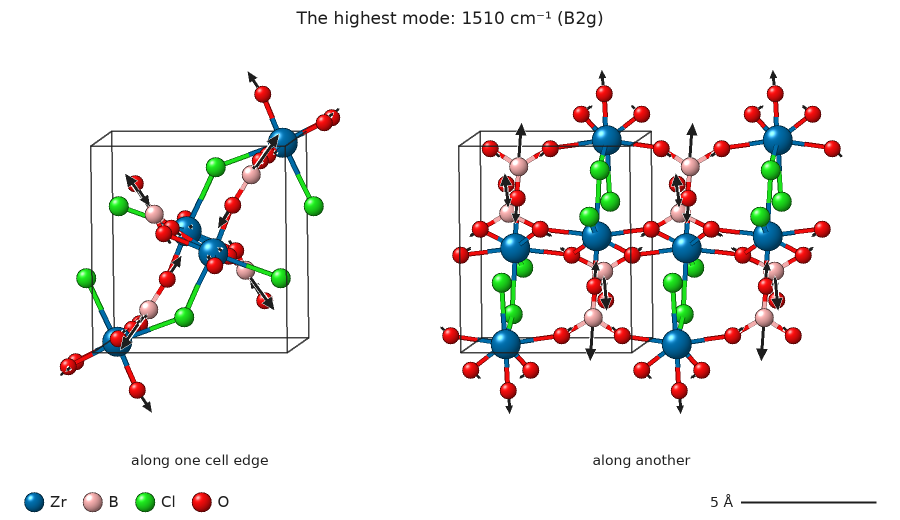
The highest mode of polymorph S1 of ZrBClO3, at 1510 cm⁻¹ (B2g). Its kinetic energy and motion: B 69%, O 30%; stretches B–O out of phase. The arrows give the atoms' displacements, much enlarged and seen along two edges of the cell. Those under 15% of the largest are left out.

## Convergence and error bars

To test the settings, a mode was frozen in, by 0.03 Å for the atom that moves most, in both senses. The table has its normal coordinate Q in Å √amu, and the returned forces projected on it, in eV/(Å √amu). The frequency is 521.47 times the root of (F₋ − F₊)/2Q.

| Mode | k-mesh | Cutoff (eV) | Q | F₊ | F₋ | cm⁻¹ |
| --- | --- | --- | --- | --- | --- | --- |
| 354 cm⁻¹ (B2u) | 4×3×3 | 500 | 0.38302 | -0.177532 | 0.177532 | 355.03 |
| 354 cm⁻¹ (B2u) | 6×5×5 | 500 | 0.38302 | -0.177532 | 0.177532 | 355.02 |
| 354 cm⁻¹ (B2u) | 4×3×3 | 650 | 0.38302 | -0.177718 | 0.177718 | 355.21 |
| 1510 cm⁻¹ (B2g) | 4×3×3 | 500 | 0.23681 | -1.998812 | 1.998812 | 1515.02 |
| 1510 cm⁻¹ (B2g) | 6×5×5 | 500 | 0.23681 | -1.998807 | 1.998807 | 1515.02 |
| 1510 cm⁻¹ (B2g) | 4×3×3 | 650 | 0.23681 | -1.998955 | 1.998955 | 1515.08 |

So the mode at 354 cm⁻¹ (B2u) moves by 0.00 for the finer mesh, 0.19 for the higher cutoff, 0.64 for freezing the mode in place of single atoms and 0.26 for the noise in the force constants, which add in quadrature to ±0.8 cm⁻¹.

So the mode at 1510 cm⁻¹ (B2g) moves by 0.00 for the finer mesh, 0.05 for the higher cutoff, 5.41 for freezing the mode in place of single atoms and 0.15 for the noise in the force constants, which add in quadrature to ±5.5 cm⁻¹.

A frozen mode moves its atoms further than the force constants' step does, so in a stiff bond the change from freezing it is largely that longer step's anharmonicity, and overstates the error.

The error bars are numerical, and rounded up. They leave out the functional's own error, which is usually the larger, and all effects of temperature.

## Against the learned potential

The search for structures calculated the same modes in its learned interatomic potential, which is neither PET-MAD nor PET-OMat, and returned the frequencies in the last column.

| Place | DFT (cm⁻¹) | Potential (cm⁻¹) |
| --- | --- | --- |
| 1 | 94 | 96 |
| 2 | 100 | 102 |
| 3 | 101 | 103 |
| 4 | 102 | 104 |
| 5 | 105 | 105 |
| 6 | 111 | 110 |
| 7 | 112 | 111 |
| 8 | 117 | 119 |
| 9 | 123 | 120 |
| 10 | 124 | 120 |
| 11 | 141 | 147 |
| 12 | 157 | 160 |
| 13 | 160 | 163 |
| 14 | 163 | 169 |
| 15 | 166 | 170 |
| 16 | 170 | 173 |
| 17 | 172 | 174 |
| 18 | 177 | 181 |
| 19 | 183 | 186 |
| 20 | 213 | 216 |
| 21 | 214 | 218 |
| 22 | 216 | 219 |
| 23 | 216 | 223 |
| 24 | 222 | 231 |
| 25 | 229 | 234 |
| 26 | 245 | 256 |
| 27 | 254 | 258 |
| 28 | 259 | 262 |
| 29 | 260 | 269 |
| 30 | 268 | 269 |
| 31 | 268 | 273 |
| 32 | 270 | 279 |
| 33 | 291 | 290 |
| 34 | 292 | 294 |
| 35 | 304 | 306 |
| 36 | 306 | 313 |
| 37 | 320 | 327 |
| 38 | 354 | 371 |
| 39 | 358 | 372 |
| 40 | 363 | 375 |
| 41 | 365 | 381 |
| 42 | 407 | 413 |
| 43 | 428 | 436 |
| 44 | 465 | 477 |
| 45 | 467 | 477 |
| 46 | 558 | 565 |
| 47 | 566 | 573 |
| 48 | 608 | 617 |
| 49 | 610 | 618 |
| 50 | 651 | 663 |
| 51 | 654 | 666 |
| 52 | 655 | 670 |
| 53 | 667 | 682 |
| 54 | 736 | 749 |
| 55 | 736 | 750 |
| 56 | 741 | 753 |
| 57 | 779 | 793 |
| 58 | 1066 | 1078 |
| 59 | 1075 | 1087 |
| 60 | 1076 | 1087 |
| 61 | 1087 | 1099 |
| 62 | 1153 | 1162 |
| 63 | 1158 | 1166 |
| 64 | 1199 | 1212 |
| 65 | 1204 | 1217 |
| 66 | 1368 | 1364 |
| 67 | 1387 | 1389 |
| 68 | 1411 | 1414 |
| 69 | 1510 | 1523 |

Paired in order of frequency, the learned potential's 69 optical modes differ from DFT's by 8 cm⁻¹ in root mean square, and by 16 at most. Above 100 cm⁻¹ the potential is 1.7% higher at the median. Its lowest is 96 cm⁻¹ and its highest 1523. Each method is on its own relaxed cell.

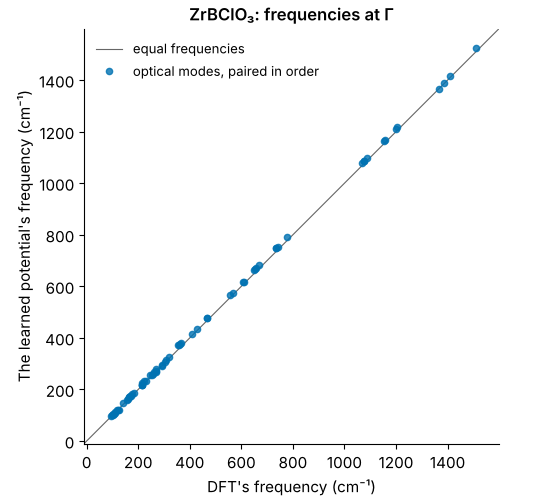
The optical frequencies at Γ of polymorph S1 of ZrBClO3, in the learned potential against DFT, paired in order of frequency and not by symmetry. An imaginary frequency is drawn as negative.

```
Our DFT code, r²SCAN+rVV10, a relaxation of the cell and the atoms: 24 atoms (Pnma at rest), 4×3×3 k-points, 500 eV, 162 s on 16 CPU threads (Intel(R) Xeon(R) Processor @ 2.30GHz)
Our DFT code, r²SCAN+rVV10, the forces and stress at rest: 24 atoms (Pnma at rest), 4×3×3 k-points, 500 eV, 12 s on 16 CPU threads (Intel(R) Xeon(R) Processor)
Our DFT code, r²SCAN+rVV10, the forces of a displaced cell: 24 atoms (Pnma at rest), 4×3×3 k-points, 500 eV, 23 s (median of 20 runs) on 16 CPU threads (Intel(R) Xeon(R) Processor @ 2.30GHz)
Our DFT code, r²SCAN+rVV10, the forces of a displaced cell: 24 atoms (Pnma at rest), 4×3×3 k-points, 500 eV, 22 s (median of 2 runs) on 16 CPU threads (Intel(R) Xeon(R) Processor)
Our DFT code, r²SCAN+rVV10, the forces of a frozen mode: 24 atoms (Pnma at rest), 4×3×3 k-points, 500 eV, 17 s (median of 4 runs) on 16 CPU threads (Intel(R) Xeon(R) Processor @ 2.30GHz)
Our DFT code, r²SCAN+rVV10, the forces of a frozen mode: 24 atoms (Pnma at rest), 6×5×5 k-points, 500 eV, 24 s (median of 4 runs) on 16 CPU threads (Intel(R) Xeon(R) Processor @ 2.30GHz)
Our DFT code, r²SCAN+rVV10, the forces of a frozen mode: 24 atoms (Pnma at rest), 4×3×3 k-points, 650 eV, 18 s (median of 4 runs) on 16 CPU threads (Intel(R) Xeon(R) Processor @ 2.30GHz)
```

## Limits

Only Γ was calculated, so these modes say nothing of distortions that enlarge the cell. They are harmonic, at 0 K.
